# Powder patterns and thermal motion: Na13Li5Cu4Ag2Cl24, polymorph F3

DFT here is VASP in r²SCAN+rVV10.

The nominal charges in Na13Li5Cu4Ag2Cl24 are Na +1, Li +1, Cu +1, Ag +1 and Cl -1.

The phonons here are calculated in the learned interatomic potential that was used for the structure search.

A powder pattern is how a laboratory would recognise the phase. The lines' places follow from the cell by Bragg's law, λ = 2d sin θ, and their strengths from the structure factor F = Σ f·exp(−2π² g·U·g)·exp(2πi g·r), summed over the atoms. Here g is the reciprocal vector of length 1/d, r an atom's place, U its tensor of mean square displacements, and f its scattering strength. For X-rays f starts at the atomic number and falls with sin θ/λ, and for neutrons it's a fixed length, which doesn't grow with the atomic number. Both come from standard tables for neutral, natural atoms. The wavelength is set to λ = 1.5406 Å (copper Kα₁) throughout.

Polymorph F3 is an ensemble of orderings, and the values are those of ordering F3-3 (P1, 48 atoms) alone. It stands for 95% of the weight at 300 K, which is its own and that of any other orderings that weren't calculated and are assigned to it. It is periodic, so disorder among the sites isn't included.

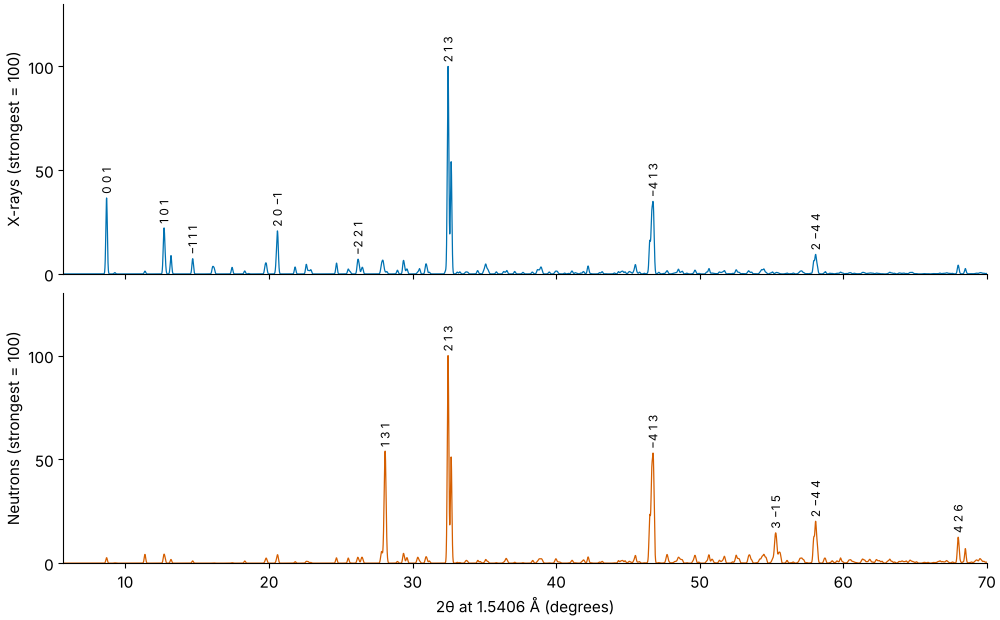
The calculated powder pattern of F3, for X-rays (top) and neutrons (bottom). Lines are given a full width of 0.12°, and some strong peaks are labelled, in the conventional cell of F3, by the reflection that adds the most at their top.

## Polymorph F3

DFT's static cell, in P1, has a = 9.428, b = 10.158 and c = 10.181 Å, with α = 81.6°, β = 89.9° and γ = 90.0°. The thermal strain comes from the learned potential's phonons in twelve strained cells. To first order it is the elastic compliance times Σ E·γ/V, where E is a mode's energy with its zero-point part, γ its Grüneisen tensor and V the volume. At 300 K that gives 1.20%, 1.25% and 0.89% along a, b and c. The cell then has a = 9.541, b = 10.284 and c = 10.272 Å, with α = 81.6°, β = 89.7° and γ = 90.2°, which is 3.4% larger in volume. The fractional coordinates are left as DFT's.

### Thermal motion

An atom of mass m has U = Σ E·e·e*/(m·ω²), averaged over the mesh's wave vectors and summed over the branches, where E is a mode's energy with its zero-point part and e the atom's part of its eigenvector. These come from the learned potential's harmonic phonons, on a mesh of 8×6×6. A finite mesh misses a little of the longest waves' motion. At 300 K the distinct sites have the following, in Å², with B = 8π²U for the mean.

| Element and Wyckoff letter | x | y | z | Least U | Middle | Greatest | Mean U | B |
| --- | --- | --- | --- | --- | --- | --- | --- | --- |
| Li a | 0.1560 | 0.3215 | 0.9359 | 0.0262 | 0.0285 | 0.0378 | 0.0309 | 2.44 |
| Li a | 0.8230 | 0.0957 | 0.9094 | 0.0362 | 0.0394 | 0.0537 | 0.0431 | 3.40 |
| Li a | 0.8211 | 0.4549 | 0.7788 | 0.0331 | 0.0381 | 0.0442 | 0.0385 | 3.04 |
| Li a | 0.1488 | 0.7798 | 0.4309 | 0.0250 | 0.0312 | 0.0653 | 0.0405 | 3.20 |
| Li a | 0.4811 | 0.6143 | 0.6457 | 0.0250 | 0.0275 | 0.0440 | 0.0322 | 2.54 |
| Na a | 0.8201 | 0.5878 | 0.4153 | 0.0177 | 0.0203 | 0.0223 | 0.0201 | 1.59 |
| Na a | 0.8242 | 0.3380 | 0.1604 | 0.0193 | 0.0207 | 0.0233 | 0.0211 | 1.66 |
| Na a | 0.1556 | 0.0523 | 0.7137 | 0.0168 | 0.0230 | 0.0293 | 0.0230 | 1.82 |
| Na a | 0.8196 | 0.8363 | 0.6598 | 0.0194 | 0.0204 | 0.0211 | 0.0203 | 1.60 |
| Na a | 0.4923 | 0.7646 | 0.2412 | 0.0174 | 0.0197 | 0.0314 | 0.0228 | 1.80 |
| Na a | 0.4898 | 0.4966 | 0.9998 | 0.0167 | 0.0211 | 0.0259 | 0.0213 | 1.68 |
| Na a | 0.4911 | 0.2507 | 0.7491 | 0.0175 | 0.0202 | 0.0267 | 0.0215 | 1.69 |
| Na a | 0.4918 | 0.0055 | 0.4965 | 0.0195 | 0.0216 | 0.0227 | 0.0213 | 1.68 |
| Na a | 0.4784 | 0.3957 | 0.3785 | 0.0178 | 0.0214 | 0.0303 | 0.0232 | 1.83 |
| Na a | 0.1514 | 0.4221 | 0.5799 | 0.0167 | 0.0203 | 0.0300 | 0.0224 | 1.77 |
| Na a | 0.1478 | 0.1652 | 0.3270 | 0.0183 | 0.0214 | 0.0238 | 0.0212 | 1.67 |
| Na a | 0.8242 | 0.7156 | 0.0384 | 0.0172 | 0.0223 | 0.0295 | 0.0230 | 1.82 |
| Na a | 0.1542 | 0.6809 | 0.8256 | 0.0185 | 0.0194 | 0.0244 | 0.0208 | 1.64 |
| Cl a | 0.6330 | 0.9241 | 0.0217 | 0.0171 | 0.0194 | 0.0244 | 0.0203 | 1.60 |
| Cl a | 0.6674 | 0.2954 | 0.9463 | 0.0147 | 0.0186 | 0.0204 | 0.0179 | 1.41 |
| Cl a | 0.6592 | 0.6577 | 0.8212 | 0.0171 | 0.0181 | 0.0215 | 0.0189 | 1.49 |
| Cl a | 0.6916 | 0.0760 | 0.6762 | 0.0163 | 0.0191 | 0.0211 | 0.0188 | 1.49 |
| Cl a | 0.6477 | 0.4397 | 0.5898 | 0.0158 | 0.0200 | 0.0211 | 0.0190 | 1.50 |
| Cl a | 0.6860 | 0.8295 | 0.4201 | 0.0159 | 0.0167 | 0.0263 | 0.0196 | 1.55 |
| Cl a | 0.6339 | 0.1806 | 0.3158 | 0.0157 | 0.0232 | 0.0424 | 0.0271 | 2.14 |
| Cl a | 0.6543 | 0.5491 | 0.2040 | 0.0151 | 0.0161 | 0.0168 | 0.0160 | 1.26 |
| Cl a | 0.3372 | 0.6128 | 0.4458 | 0.0173 | 0.0193 | 0.0237 | 0.0201 | 1.59 |
| Cl a | 0.3154 | 0.9570 | 0.2945 | 0.0156 | 0.0186 | 0.0239 | 0.0194 | 1.53 |
| Cl a | 0.2854 | 0.3656 | 0.1706 | 0.0169 | 0.0227 | 0.0290 | 0.0229 | 1.81 |
| Cl a | 0.3228 | 0.7137 | 0.0372 | 0.0157 | 0.0168 | 0.0203 | 0.0176 | 1.39 |
| Cl a | 0.2989 | 0.1217 | 0.9311 | 0.0189 | 0.0190 | 0.0259 | 0.0213 | 1.68 |
| Cl a | 0.3205 | 0.4666 | 0.7926 | 0.0148 | 0.0159 | 0.0169 | 0.0159 | 1.25 |
| Cl a | 0.3581 | 0.8463 | 0.6940 | 0.0165 | 0.0217 | 0.0300 | 0.0227 | 1.80 |
| Cl a | 0.3198 | 0.2146 | 0.5396 | 0.0153 | 0.0160 | 0.0172 | 0.0162 | 1.28 |
| Cl a | 0.9880 | 0.2610 | 0.7714 | 0.0176 | 0.0181 | 0.0271 | 0.0209 | 1.65 |
| Cl a | 0.9888 | 0.6276 | 0.6216 | 0.0144 | 0.0152 | 0.0423 | 0.0240 | 1.89 |
| Cl a | 0.0162 | 0.9732 | 0.4965 | 0.0152 | 0.0192 | 0.0335 | 0.0226 | 1.79 |
| Cl a | 0.9566 | 0.3444 | 0.4017 | 0.0164 | 0.0177 | 0.0198 | 0.0180 | 1.42 |
| Cl a | 0.0221 | 0.7059 | 0.2460 | 0.0168 | 0.0185 | 0.0235 | 0.0196 | 1.54 |
| Cl a | 0.9458 | 0.0951 | 0.1458 | 0.0168 | 0.0203 | 0.0259 | 0.0210 | 1.66 |
| Cl a | 0.9870 | 0.5001 | 0.9850 | 0.0168 | 0.0176 | 0.0222 | 0.0189 | 1.49 |
| Cl a | 0.9816 | 0.8889 | 0.8723 | 0.0149 | 0.0171 | 0.0204 | 0.0175 | 1.38 |
| Cu a | 0.8157 | 0.2044 | 0.5253 | 0.0188 | 0.0829 | 0.1885 | 0.0967 | 7.64 |
| Cu a | 0.8246 | 0.0248 | 0.3503 | 0.0224 | 0.0488 | 0.1850 | 0.0854 | 6.74 |
| Cu a | 0.1558 | 0.5534 | 0.1628 | 0.0210 | 0.0372 | 0.0542 | 0.0375 | 2.96 |
| Cu a | 0.4931 | 0.8411 | 0.8768 | 0.0208 | 0.0406 | 0.0614 | 0.0409 | 3.23 |
| Ag a | 0.4894 | 0.1230 | 0.1155 | 0.0204 | 0.0321 | 0.0388 | 0.0304 | 2.40 |
| Ag a | 0.1502 | 0.9253 | 0.0817 | 0.0215 | 0.0244 | 0.0348 | 0.0269 | 2.12 |

| T (K) | Mean U of Li | Mean U of Na | Mean U of Cl | Mean U of Cu | Mean U of Ag |
| --- | --- | --- | --- | --- | --- |
| 0 | 0.0121 | 0.0053 | 0.0039 | 0.0054 | 0.0030 |
| 100 | 0.0167 | 0.0086 | 0.0075 | 0.0222 | 0.0099 |
| 200 | 0.0262 | 0.0149 | 0.0135 | 0.0436 | 0.0192 |
| 300 | 0.0370 | 0.0217 | 0.0198 | 0.0651 | 0.0287 |
| 400 | 0.0483 | 0.0286 | 0.0262 | 0.0867 | 0.0381 |
| 600 | 0.0712 | 0.0425 | 0.0391 | 0.1299 | 0.0571 |
| 900 | 0.1060 | 0.0635 | 0.0585 | 0.1948 | 0.0857 |

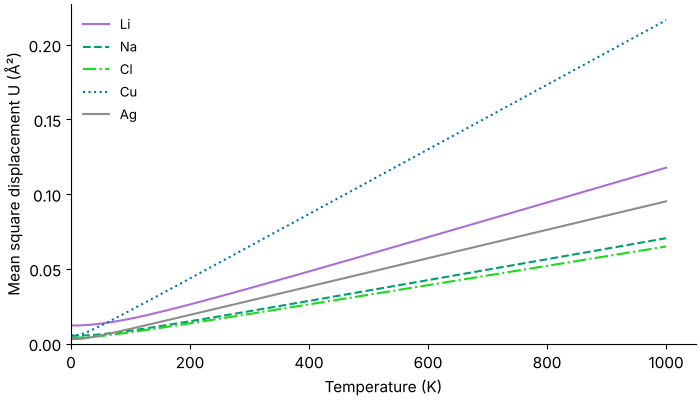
The harmonic mean square displacement along one direction in F3, averaged over directions and over each element's atoms. What remains at 0 K is zero-point motion.

### The strongest X-ray line, worked through

For 2 2 −2, d = 2.7372 Å, so 2θ = 32.69° and sin θ/λ = 0.1827 per Å. Each element's sum is over its atoms in the calculated cell of 48, and holds their phases and thermal factors.

| Element | f (electrons) | Sum, real part | Imaginary part |
| --- | --- | --- | --- |
| Li | 1.79 | 4.206 | −0.038 |
| Na | 8.58 | 12.192 | −0.399 |
| Cl | 12.53 | 19.998 | −0.774 |
| Cu | 24.17 | 3.414 | −0.033 |
| Ag | 39.20 | 1.834 | −0.107 |

Adding f times each sum gives |F| = 517.3 electrons. The line's strength is |F|² times the number of equivalent reflections, 2, times the Lorentz and polarisation factor (1 + cos²2θ)/(sin²θ·cos θ) = 22.5. Neutrons have the same form without the factor 1 + cos²2θ.

### Lines

From 2θ = 3.1° to 70°, 261 distinct reflections reach 1% of the strongest for X-rays or for neutrons. These are the 150 strongest. Reflections that overlap are listed apart.

| h k l | d (Å) | 2θ (°) | Equivalents | X-ray F (electrons) | X-ray strength (strongest = 100) | Neutron F (fm) | Neutron strength (strongest = 100) |
| --- | --- | --- | --- | --- | --- | --- | --- |
| 0 1 0 | 10.1737 | 8.68 | 2 | 74.7 | 32.1 | 10.3 | 2.0 |
| 0 0 1 | 10.1616 | 8.69 | 2 | 80.1 | 36.8 | 13.1 | 3.3 |
| 0 1 1 | 7.7815 | 11.36 | 2 | 27.6 | 2.5 | 27.4 | 8.3 |
| 1 0 1 | 6.9768 | 12.68 | 2 | 99.1 | 26.3 | 23.9 | 5.1 |
| 1 −1 0 | 6.9731 | 12.68 | 2 | 56.7 | 8.6 | 13.6 | 1.6 |
| 1 1 0 | 6.9460 | 12.73 | 2 | 36.2 | 3.5 | 9.1 | 0.7 |
| 1 0 −1 | 6.9347 | 12.76 | 2 | 65.5 | 11.3 | 19.1 | 3.2 |
| 0 1 −1 | 6.7150 | 13.17 | 2 | 81.7 | 16.5 | 20.6 | 3.5 |
| −1 1 1 | 6.0254 | 14.69 | 2 | 79.0 | 12.4 | 15.6 | 1.6 |
| 1 −1 1 | 5.5084 | 16.08 | 2 | 59.8 | 5.9 | 5.8 | 0.2 |
| 1 1 −1 | 5.4744 | 16.18 | 2 | 54.8 | 4.9 | 6.2 | 0.2 |
| 0 2 0 | 5.0868 | 17.42 | 2 | 41.4 | 2.4 | 9.1 | 0.4 |
| 0 0 2 | 5.0808 | 17.44 | 2 | 50.9 | 3.6 | 2.9 | 0.0 |
| 0 2 1 | 4.8412 | 18.31 | 2 | 44.9 | 2.5 | 19.3 | 1.6 |
| 1 −2 0 | 4.4960 | 19.73 | 2 | 47.7 | 2.5 | 9.8 | 0.4 |
| 1 0 2 | 4.4959 | 19.73 | 2 | 53.1 | 3.1 | 14.6 | 0.8 |
| 1 2 0 | 4.4815 | 19.79 | 2 | 61.8 | 4.1 | 25.1 | 2.3 |
| 1 0 −2 | 4.4733 | 19.83 | 2 | 63.8 | 4.4 | 25.6 | 2.4 |
| 2 0 1 | 4.3285 | 20.50 | 2 | 63.1 | 4.0 | 15.6 | 0.8 |
| 1 1 2 | 4.3213 | 20.54 | 2 | 50.8 | 2.6 | 11.9 | 0.5 |
| −1 2 1 | 4.3187 | 20.55 | 2 | 82.2 | 6.7 | 14.5 | 0.7 |
| 1 2 1 | 4.3158 | 20.56 | 2 | 57.0 | 3.2 | 11.3 | 0.4 |
| 2 1 0 | 4.3128 | 20.58 | 2 | 54.1 | 2.9 | 17.0 | 1.0 |
| 2 0 −1 | 4.3083 | 20.60 | 2 | 96.8 | 9.3 | 26.0 | 2.3 |
| −1 1 2 | 4.3076 | 20.60 | 2 | 91.2 | 8.2 | 18.9 | 1.2 |
| 0 2 −1 | 4.3036 | 20.62 | 2 | 92.9 | 8.5 | 24.0 | 2.0 |
| 0 1 −2 | 4.3009 | 20.64 | 2 | 50.5 | 2.5 | 15.8 | 0.9 |
| 2 1 1 | 4.0701 | 21.82 | 2 | 81.2 | 5.8 | 19.5 | 1.2 |
| 1 −2 1 | 3.9317 | 22.60 | 2 | 51.6 | 2.2 | 15.1 | 0.7 |
| 1 −1 2 | 3.9309 | 22.60 | 2 | 88.0 | 6.3 | 18.5 | 1.0 |
| 2 −1 1 | 3.9012 | 22.78 | 2 | 50.6 | 2.1 | 8.4 | 0.2 |
| 2 1 −1 | 3.8770 | 22.92 | 2 | 66.7 | 3.5 | 14.8 | 0.6 |
| −1 2 2 | 3.6006 | 24.71 | 2 | 120.0 | 9.8 | 40.3 | 3.9 |
| 2 0 2 | 3.4884 | 25.51 | 2 | 55.3 | 1.9 | 29.6 | 2.0 |
| 2 −2 0 | 3.4865 | 25.53 | 2 | 61.1 | 2.4 | 35.7 | 2.9 |
| 2 1 2 | 3.4033 | 26.16 | 2 | 92.5 | 5.2 | 38.2 | 3.2 |
| −2 2 1 | 3.3994 | 26.19 | 2 | 80.6 | 3.9 | 28.8 | 1.8 |
| 2 2 1 | 3.3966 | 26.22 | 2 | 74.0 | 3.3 | 13.3 | 0.4 |
| −2 1 2 | 3.3900 | 26.27 | 2 | 57.3 | 2.0 | 20.6 | 0.9 |
| 0 0 3 | 3.3872 | 26.29 | 2 | 70.1 | 2.9 | 7.9 | 0.1 |
| 0 3 1 | 3.3682 | 26.44 | 2 | 55.3 | 1.8 | 35.6 | 2.7 |
| 0 2 −2 | 3.3575 | 26.53 | 2 | 86.9 | 4.4 | 38.3 | 3.1 |
| 2 −1 2 | 3.2052 | 27.81 | 2 | 63.9 | 2.2 | 36.1 | 2.5 |
| 2 −2 1 | 3.2049 | 27.81 | 2 | 60.7 | 1.9 | 45.3 | 4.0 |
| 1 −3 0 | 3.1993 | 27.86 | 2 | 87.7 | 4.1 | 46.6 | 4.2 |
| 1 3 0 | 3.1915 | 27.93 | 2 | 117.9 | 7.3 | 34.1 | 2.2 |
| 2 2 −1 | 3.1862 | 27.98 | 2 | 65.4 | 2.2 | 19.9 | 0.8 |
| 3 0 0 | 3.1804 | 28.03 | 2 | 3.7 | 0.0 | 127.8 | 31.0 |
| 1 3 1 | 3.1743 | 28.09 | 2 | 27.4 | 0.4 | 135.4 | 34.7 |
| 1 −2 2 | 3.1737 | 28.09 | 2 | 8.4 | 0.0 | 130.2 | 32.0 |
| −1 1 3 | 3.1685 | 28.14 | 2 | 28.4 | 0.4 | 134.6 | 34.1 |
| 1 2 −2 | 3.1606 | 28.21 | 2 | 61.5 | 1.9 | 46.2 | 4.0 |
| 0 1 −3 | 3.0814 | 28.95 | 2 | 76.8 | 2.9 | 27.6 | 1.4 |
| 3 0 1 | 3.0405 | 29.35 | 2 | 103.3 | 5.0 | 50.1 | 4.4 |
| 3 −1 0 | 3.0389 | 29.37 | 2 | 108.2 | 5.5 | 45.4 | 3.6 |
| 0 3 2 | 3.0330 | 29.43 | 2 | 66.1 | 2.0 | 38.0 | 2.5 |
| 3 0 −1 | 3.0300 | 29.46 | 2 | 69.3 | 2.2 | 14.9 | 0.4 |
| 2 2 2 | 3.0176 | 29.58 | 2 | 66.4 | 2.0 | 37.1 | 2.4 |
| −2 2 2 | 3.0127 | 29.63 | 2 | 80.7 | 3.0 | 45.3 | 3.5 |
| −3 1 1 | 2.9423 | 30.35 | 2 | 34.8 | 0.5 | 34.6 | 2.0 |
| 1 −3 1 | 2.9393 | 30.39 | 2 | 32.6 | 0.5 | 32.8 | 1.8 |
| 1 3 −1 | 2.9300 | 30.48 | 2 | 100.9 | 4.4 | 29.8 | 1.4 |
| 1 3 2 | 2.8906 | 30.91 | 2 | 47.6 | 1.0 | 37.1 | 2.2 |
| −1 3 2 | 2.8904 | 30.91 | 2 | 87.3 | 3.2 | 23.3 | 0.9 |
| −1 2 3 | 2.8865 | 30.95 | 2 | 95.0 | 3.8 | 39.3 | 2.4 |
| 3 −1 1 | 2.8817 | 31.01 | 2 | 86.8 | 3.2 | 40.9 | 2.6 |
| 3 1 −1 | 2.8670 | 31.17 | 2 | 60.9 | 1.5 | 36.1 | 2.0 |
| 2 −3 0 | 2.7691 | 32.30 | 2 | 74.5 | 2.1 | 7.2 | 0.1 |
| 2 1 3 | 2.7558 | 32.46 | 2 | 499.4 | 94.6 | 262.8 | 99.5 |
| 2 −2 2 | 2.7542 | 32.48 | 2 | 54.7 | 1.1 | 40.3 | 2.3 |
| 2 0 −3 | 2.7540 | 32.49 | 2 | 47.5 | 0.9 | 41.6 | 2.5 |
| −2 3 1 | 2.7540 | 32.49 | 2 | 495.9 | 93.2 | 259.1 | 96.6 |
| 2 3 1 | 2.7491 | 32.54 | 2 | 101.2 | 3.9 | 45.1 | 2.9 |
| −2 1 3 | 2.7435 | 32.61 | 2 | 96.6 | 3.5 | 51.0 | 3.7 |
| 2 2 −2 | 2.7372 | 32.69 | 2 | 517.3 | 100.0 | 265.2 | 100.0 |
| 0 3 3 | 2.5938 | 34.55 | 2 | 68.8 | 1.6 | 43.4 | 2.4 |
| 2 3 2 | 2.5597 | 35.03 | 2 | 73.8 | 1.8 | 12.0 | 0.2 |
| 1 −3 2 | 2.5551 | 35.09 | 2 | 75.6 | 1.8 | 29.4 | 1.1 |
| 1 −2 3 | 2.5545 | 35.10 | 2 | 102.7 | 3.4 | 41.6 | 2.2 |
| 1 4 0 | 2.4552 | 36.57 | 2 | 96.4 | 2.7 | 40.5 | 1.9 |
| 0 4 2 | 2.4206 | 37.11 | 2 | 85.8 | 2.1 | 24.0 | 0.6 |
| 3 0 −3 | 2.3116 | 38.93 | 2 | 96.3 | 2.4 | 35.4 | 1.3 |
| −3 1 3 | 2.3059 | 39.03 | 2 | 72.5 | 1.3 | 47.4 | 2.3 |
| 4 −1 1 | 2.2524 | 40.00 | 2 | 84.2 | 1.7 | 58.3 | 3.3 |
| 1 3 4 | 2.1386 | 42.22 | 2 | 111.1 | 2.6 | 33.7 | 1.0 |
| 1 4 3 | 2.1383 | 42.23 | 2 | 75.8 | 1.2 | 46.4 | 1.9 |
| 3 −2 3 | 2.0410 | 44.35 | 2 | 94.1 | 1.7 | 48.1 | 1.9 |
| 2 3 −3 | 2.0213 | 44.80 | 2 | 100.0 | 1.9 | 52.4 | 2.2 |
| 3 0 4 | 1.9908 | 45.53 | 2 | 104.0 | 1.9 | 42.6 | 1.4 |
| 4 −2 2 | 1.9506 | 46.52 | 2 | 390.5 | 26.1 | 232.8 | 40.9 |
| 0 4 4 | 1.9454 | 46.65 | 2 | 350.7 | 20.9 | 215.8 | 35.0 |
| 4 3 1 | 1.9449 | 46.66 | 2 | 377.0 | 24.1 | 225.7 | 38.2 |
| −4 1 3 | 1.9416 | 46.75 | 2 | 368.9 | 23.0 | 218.8 | 35.8 |
| 0 5 −1 | 1.9412 | 46.76 | 2 | 362.5 | 22.2 | 218.8 | 35.8 |
| 0 1 −5 | 1.9392 | 46.81 | 2 | 362.5 | 22.1 | 221.6 | 36.7 |
| 4 2 −2 | 1.9385 | 46.83 | 2 | 52.1 | 0.5 | 48.6 | 1.8 |
| 1 −5 1 | 1.9040 | 47.73 | 2 | 54.9 | 0.5 | 52.9 | 2.0 |
| 1 −1 5 | 1.9028 | 47.76 | 2 | 67.8 | 0.7 | 56.0 | 2.3 |
| 4 3 2 | 1.8751 | 48.51 | 2 | 82.4 | 1.1 | 53.6 | 2.0 |
| −4 2 3 | 1.8717 | 48.60 | 2 | 31.0 | 0.1 | 58.8 | 2.4 |
| 1 3 5 | 1.8343 | 49.66 | 2 | 106.9 | 1.7 | 52.1 | 1.8 |
| 1 5 3 | 1.8342 | 49.66 | 2 | 66.1 | 0.6 | 53.4 | 1.9 |
| −1 3 5 | 1.8320 | 49.73 | 2 | 74.4 | 0.8 | 61.3 | 2.5 |
| 2 −5 1 | 1.8011 | 50.64 | 2 | 103.2 | 1.5 | 59.2 | 2.3 |
| 2 −1 5 | 1.8005 | 50.66 | 2 | 110.6 | 1.7 | 65.1 | 2.8 |
| 2 5 −1 | 1.7950 | 50.83 | 2 | 67.7 | 0.6 | 64.0 | 2.7 |
| 2 1 −5 | 1.7924 | 50.91 | 2 | 57.9 | 0.5 | 60.6 | 2.4 |
| 1 5 −2 | 1.7671 | 51.69 | 2 | 90.3 | 1.1 | 59.2 | 2.2 |
| 1 2 −5 | 1.7654 | 51.74 | 2 | 66.1 | 0.6 | 52.8 | 1.8 |
| 5 2 −1 | 1.7407 | 52.53 | 2 | 79.0 | 0.8 | 62.2 | 2.4 |
| 5 1 −2 | 1.7399 | 52.56 | 2 | 111.7 | 1.6 | 68.9 | 2.9 |
| 4 4 0 | 1.7365 | 52.67 | 2 | 86.2 | 1.0 | 71.0 | 3.1 |
| 4 0 −4 | 1.7337 | 52.76 | 2 | 97.8 | 1.2 | 74.3 | 3.4 |
| 5 2 2 | 1.7144 | 53.40 | 2 | 110.2 | 1.5 | 75.7 | 3.4 |
| −5 2 2 | 1.7121 | 53.47 | 2 | 57.1 | 0.4 | 63.4 | 2.4 |
| 0 1 6 | 1.7117 | 53.49 | 2 | 53.3 | 0.4 | 54.9 | 1.8 |
| 3 5 0 | 1.7109 | 53.52 | 2 | 64.5 | 0.5 | 64.1 | 2.5 |
| 3 0 −5 | 1.7078 | 53.62 | 2 | 113.3 | 1.6 | 68.6 | 2.8 |
| 0 6 2 | 1.6841 | 54.44 | 2 | 108.0 | 1.4 | 70.9 | 2.9 |
| 0 2 6 | 1.6824 | 54.50 | 2 | 105.1 | 1.3 | 74.3 | 3.2 |
| 0 4 −4 | 1.6788 | 54.63 | 2 | 101.0 | 1.2 | 86.7 | 4.3 |
| 5 −3 0 | 1.6658 | 55.09 | 2 | 91.3 | 1.0 | 56.9 | 1.8 |
| 5 1 3 | 1.6633 | 55.18 | 2 | 18.1 | 0.0 | 97.7 | 5.4 |
| −5 3 1 | 1.6616 | 55.24 | 2 | 24.5 | 0.1 | 91.3 | 4.7 |
| 3 4 4 | 1.6608 | 55.27 | 2 | 37.2 | 0.2 | 103.1 | 6.0 |
| 3 −5 1 | 1.6605 | 55.28 | 2 | 14.1 | 0.0 | 95.8 | 5.2 |
| 3 −1 5 | 1.6605 | 55.28 | 2 | 11.7 | 0.0 | 103.0 | 6.0 |
| −1 6 2 | 1.6590 | 55.33 | 2 | 34.6 | 0.1 | 95.5 | 5.2 |
| −3 4 4 | 1.6583 | 55.36 | 2 | 37.3 | 0.2 | 92.7 | 4.9 |
| 1 2 6 | 1.6582 | 55.36 | 2 | 39.0 | 0.2 | 106.2 | 6.4 |
| −1 2 6 | 1.6555 | 55.46 | 2 | 79.9 | 0.7 | 57.0 | 1.8 |
| 5 2 −2 | 1.6543 | 55.50 | 2 | 43.8 | 0.2 | 80.0 | 3.6 |
| 3 5 −1 | 1.6533 | 55.54 | 2 | 20.8 | 0.0 | 88.8 | 4.4 |
| 1 4 −4 | 1.6515 | 55.60 | 2 | 30.7 | 0.1 | 83.0 | 3.9 |
| 3 1 −5 | 1.6509 | 55.63 | 2 | 24.0 | 0.1 | 84.6 | 4.0 |
| 3 5 3 | 1.6113 | 57.12 | 2 | 101.8 | 1.1 | 70.7 | 2.7 |
| −3 3 5 | 1.6083 | 57.23 | 2 | 48.2 | 0.2 | 59.3 | 1.9 |
| 6 0 0 | 1.5902 | 57.95 | 2 | 310.9 | 10.0 | 199.1 | 20.9 |
| 2 6 2 | 1.5871 | 58.07 | 2 | 271.6 | 7.6 | 182.7 | 17.5 |
| 2 −4 4 | 1.5868 | 58.08 | 2 | 291.6 | 8.8 | 193.9 | 19.7 |
| −2 2 6 | 1.5843 | 58.19 | 2 | 264.8 | 7.2 | 179.2 | 16.8 |
| 6 −1 0 | 1.5721 | 58.68 | 2 | 31.9 | 0.1 | 60.9 | 1.9 |
| 6 1 −1 | 1.5451 | 59.81 | 2 | 106.0 | 1.1 | 92.3 | 4.3 |
| 3 6 1 | 1.5068 | 61.49 | 2 | 83.0 | 0.6 | 63.7 | 2.0 |
| 3 4 −4 | 1.4806 | 62.70 | 2 | 44.5 | 0.2 | 61.3 | 1.8 |
| 1 −4 5 | 1.4691 | 63.25 | 2 | 95.7 | 0.8 | 61.7 | 1.8 |
| −2 1 7 | 1.4004 | 66.74 | 2 | 79.3 | 0.5 | 64.0 | 1.8 |
| 4 2 6 | 1.3779 | 67.98 | 2 | 241.7 | 4.3 | 182.5 | 13.9 |
| −4 6 2 | 1.3770 | 68.03 | 2 | 234.9 | 4.0 | 172.9 | 12.5 |
| 4 4 −4 | 1.3686 | 68.50 | 2 | 255.0 | 4.7 | 182.2 | 13.7 |

## Limits

As a test, six supercells were drawn from the harmonic phonons' own distribution of displacements, with zero-point motion. This is the rms force that the harmonic constants miss in them, as a share of the whole, at the first of 100, 300 and 600 K where it passes 40%. The test's supercell is smaller than the phonons', and has harmonic constants of its own. A large share need not shift an element's mean frequency much.

| T (K) | All atoms of F3 | Li | Na | Cl | Cu | Ag |
| --- | --- | --- | --- | --- | --- | --- |
| 100 | 34% | 46% | 25% | 34% | 40% | 33% |
| 300 | 77% | 65% | 39% | 76% | 93% | 54% |

Texture, absorption, anomalous scattering and diffuse scattering are left out. The peaks' angles have no error bar, since the learned potential's relaxed structure is too far from DFT's for their lines to be compared. Each ordering is periodic, so lines that come only from its order would be weaker, broader or absent in a disordered sample. For these phonons DFT's structure of F3 was relaxed afresh in the learned potential, which changed it by 1.5% in volume and up to 0.55 Å in an atom's place. Only the thermal motion and expansion come from the result, which can differ from the search's structure too. In F3 77% of the rms force at 300 K isn't harmonic, so its values at that temperature and above are rough. For Li in F3 46% of the rms force isn't harmonic at 100 K, so that element's motion is rough from there. No separate long-range electric term is added to the phonons, so the splitting of longitudinal from transverse optical modes is missing at Γ and rough near it.
